# Photoelasticity: Ba12Mg7Be2As6Cl24, polymorph F1

The nominal charges in Ba12Mg7Be2As6Cl24 are Ba +2, Mg +2, Be +2, As -3 and Cl -1.

The state of this polymorph that was run is F1-1.

The modes are from r²SCAN+rVV10, and the response to a field from r²SCAN, in our DFT code.

A strain changes the refractive indices. The photoelastic tensor p is the slope of the inverse of ε∞ against the strain.

The relaxed cell was strained in each of the six ways, in both senses, with the atoms held at their fractional places. The stress in GPa, positive in tension, and the forces in eV/Å are from r²SCAN+rVV10 on a mesh of 4×3×2 k-points. ε∞ is from r²SCAN on a mesh of 3×2×1. Shears are engineering strains, and tensors are listed as xx, yy, zz, yz, xz and xy. Our DFT code returned:

```
strain xx +1%
stress 0.6576 0.2399 0.2533 0.0017 -0.0298 0.0001
ε∞ 3.955532 4.018773 3.346584 0.008620 -0.028745 0.010831
Be1 0.00610 0.00190 -0.02702
Be2 -0.00534 0.01060 0.01336
Mg1 0.03389 0.01334 -0.02274
Mg2 -0.01703 -0.01855 0.04382
Mg3 -0.00540 0.01381 0.02259
Mg4 0.01340 -0.01100 -0.01893
Mg5 -0.03825 0.01068 0.02436
Mg6 -0.04528 0.00139 0.00503
Mg7 0.01805 -0.02579 -0.02890
Cl1 0.03662 -0.00421 0.00503
Cl2 -0.01383 -0.00617 0.01072
Cl3 -0.00164 0.00387 -0.00096
Cl4 -0.00003 -0.00176 0.00517
Cl5 -0.00068 -0.00302 0.00593
Cl6 -0.00538 0.00427 0.01332
Cl7 0.00192 -0.00900 -0.00285
Cl8 -0.00802 0.00389 0.00231
Cl9 0.00339 0.00082 0.00471
Cl10 0.00105 0.00354 -0.00304
Cl11 -0.00186 -0.00184 0.00695
Cl12 0.00228 0.00298 -0.00520
Cl13 0.00007 0.00015 -0.00863
Cl14 -0.00347 0.00267 0.01208
Cl15 0.02234 0.00018 -0.00524
Cl16 -0.00036 -0.00173 0.01764
Cl17 -0.02682 0.00118 0.00319
Cl18 0.00270 0.00145 -0.00279
Cl19 -0.00099 -0.00008 -0.00784
Cl20 0.00191 -0.00434 0.00165
Cl21 0.00205 -0.00327 -0.01448
Cl22 0.00130 0.00643 0.00311
Cl23 0.00026 -0.00463 -0.01122
Cl24 0.00575 0.00180 0.01165
As1 0.00009 0.00910 -0.02029
As2 0.06193 0.00825 0.00363
As3 -0.00086 -0.02103 0.02005
As4 -0.07472 -0.01279 0.07329
As5 -0.03180 0.00789 -0.03600
As6 0.07321 0.01170 -0.06305
Ba1 0.00170 -0.00421 -0.00434
Ba2 -0.00760 0.00152 -0.00669
Ba3 -0.01500 -0.00329 0.01489
Ba4 0.01142 0.00177 -0.03807
Ba5 0.00391 -0.00527 0.00118
Ba6 -0.00112 0.00602 -0.00004
Ba7 0.01374 -0.00688 -0.03114
Ba8 0.00427 0.00794 0.03477
Ba9 -0.00151 0.00229 -0.00546
Ba10 -0.00433 0.00278 -0.00508
Ba11 -0.01049 -0.00989 -0.02703
Ba12 -0.00157 0.01455 0.03661

strain xx -1%
stress -0.7016 -0.2503 -0.2643 0.0002 0.0371 -0.0010
ε∞ 3.955901 4.046629 3.385413 0.008986 -0.029733 0.009511
Be1 -0.01045 -0.00321 0.03085
Be2 0.00902 -0.00993 -0.01769
Mg1 -0.04305 -0.01659 0.02448
Mg2 0.02120 0.01786 -0.05001
Mg3 0.00622 -0.01576 -0.02725
Mg4 -0.02347 0.01294 0.01951
Mg5 0.05202 -0.01082 -0.02647
Mg6 0.05373 -0.00058 -0.00638
Mg7 -0.02169 0.02997 0.03388
Cl1 -0.03973 0.00311 -0.00405
Cl2 0.01346 0.00628 -0.01020
Cl3 0.00217 -0.00370 0.00097
Cl4 0.00032 0.00100 -0.00528
Cl5 0.00131 0.00414 -0.00614
Cl6 0.00434 -0.00381 -0.01453
Cl7 -0.00391 0.00862 0.00110
Cl8 0.01212 -0.00254 -0.00022
Cl9 -0.00368 -0.00049 -0.00400
Cl10 0.00143 -0.00447 0.00214
Cl11 0.00149 0.00127 -0.00742
Cl12 -0.00251 -0.00296 0.00453
Cl13 0.00022 0.00004 0.00834
Cl14 0.00413 -0.00240 -0.01175
Cl15 -0.02535 0.00011 0.00384
Cl16 0.00127 0.00174 -0.01755
Cl17 0.02882 -0.00085 -0.00281
Cl18 -0.00229 -0.00196 0.00194
Cl19 0.00082 -0.00028 0.00744
Cl20 -0.00231 0.00560 -0.00221
Cl21 -0.00331 0.00216 0.01461
Cl22 -0.00168 -0.00657 -0.00306
Cl23 0.00111 0.00300 0.01175
Cl24 -0.00889 -0.00207 -0.00942
As1 0.00963 -0.00757 0.02273
As2 -0.06958 -0.00657 0.00502
As3 -0.00723 0.02230 -0.02447
As4 0.08302 0.01036 -0.07236
As5 0.03554 -0.01076 0.03542
As6 -0.08068 -0.01373 0.06149
Ba1 -0.00192 0.00611 0.00598
Ba2 0.00661 -0.00149 0.00749
Ba3 0.01793 0.00083 -0.01557
Ba4 -0.01048 -0.00074 0.03987
Ba5 -0.00446 0.00485 -0.00228
Ba6 0.00128 -0.00549 -0.00007
Ba7 -0.01580 0.00739 0.03203
Ba8 -0.00610 -0.00730 -0.03570
Ba9 0.00189 -0.00381 0.00699
Ba10 0.00436 -0.00187 0.00513
Ba11 0.01211 0.00987 0.02752
Ba12 0.00099 -0.01127 -0.03826

strain yy +1%
stress 0.2367 0.7808 0.2276 0.0393 0.0058 0.0090
ε∞ 3.940912 4.034550 3.349965 0.005795 -0.029039 0.009449
Be1 -0.01814 0.02418 0.01096
Be2 0.03086 -0.00693 -0.00800
Mg1 -0.00728 0.00649 -0.01831
Mg2 0.02070 0.00098 -0.00462
Mg3 0.02089 0.04566 0.01353
Mg4 -0.01733 -0.03908 -0.00456
Mg5 0.03124 0.02075 -0.01389
Mg6 0.02102 -0.02644 0.02957
Mg7 -0.01110 -0.02218 -0.00571
Cl1 0.00968 0.00580 0.00647
Cl2 -0.02122 -0.03130 0.00643
Cl3 0.02164 0.00124 0.00238
Cl4 -0.01401 0.00147 0.00044
Cl5 0.02273 0.00248 0.00116
Cl6 0.01092 0.00931 0.00134
Cl7 -0.00217 -0.01714 -0.00319
Cl8 0.01121 0.01698 0.00475
Cl9 0.01019 0.00092 0.00125
Cl10 -0.00167 0.02290 -0.01426
Cl11 0.01298 0.00098 0.00250
Cl12 0.00896 0.00327 -0.00192
Cl13 -0.00471 0.00181 -0.00207
Cl14 -0.01014 0.00504 0.00588
Cl15 0.00293 0.02444 -0.00659
Cl16 -0.02022 0.00960 0.00163
Cl17 -0.00123 -0.02820 0.01803
Cl18 -0.01374 0.00087 0.00368
Cl19 0.01495 -0.00627 -0.00267
Cl20 -0.02156 -0.00122 -0.00233
Cl21 0.01698 -0.01097 -0.00534
Cl22 -0.02139 0.00528 0.00475
Cl23 -0.00845 -0.01034 -0.00681
Cl24 0.00541 -0.02739 0.00916
As1 0.04244 0.01204 -0.00089
As2 -0.03779 0.00288 0.02723
As3 -0.07578 -0.02838 -0.02388
As4 -0.03078 -0.00270 0.05039
As5 -0.00563 0.05707 -0.03242
As6 0.03505 -0.01572 -0.04433
Ba1 -0.00349 -0.00433 -0.00632
Ba2 0.00782 0.00753 -0.01149
Ba3 0.00751 -0.01482 0.01569
Ba4 -0.01534 0.00099 -0.00847
Ba5 0.00084 -0.00741 0.00260
Ba6 -0.00192 0.00760 0.00227
Ba7 0.01005 0.01096 -0.02809
Ba8 -0.00394 -0.01034 0.03210
Ba9 -0.00596 0.00140 -0.00681
Ba10 -0.00529 -0.00507 0.00362
Ba11 -0.00526 -0.01460 -0.02156
Ba12 0.00853 0.01994 0.02667

strain yy -1%
stress -0.2538 -0.8370 -0.2361 -0.0448 -0.0057 -0.0132
ε∞ 3.969843 4.031690 3.381967 0.011867 -0.029399 0.010902
Be1 0.02134 -0.02882 -0.01217
Be2 -0.03587 0.01011 0.00887
Mg1 0.00867 -0.01049 0.01967
Mg2 -0.02375 -0.00254 0.00126
Mg3 -0.02587 -0.05428 -0.01657
Mg4 0.01787 0.04650 0.00429
Mg5 -0.03173 -0.02476 0.01424
Mg6 -0.02512 0.03137 -0.03320
Mg7 0.01343 0.02992 0.00917
Cl1 -0.01270 -0.00818 -0.00615
Cl2 0.02409 0.03293 -0.00499
Cl3 -0.02409 -0.00082 -0.00252
Cl4 0.01643 -0.00249 -0.00023
Cl5 -0.02522 -0.00165 -0.00107
Cl6 -0.01363 -0.00871 -0.00218
Cl7 0.00038 0.01578 0.00150
Cl8 -0.00847 -0.01610 -0.00278
Cl9 -0.01216 -0.00034 -0.00039
Cl10 0.00215 -0.02793 0.01430
Cl11 -0.01538 -0.00177 -0.00262
Cl12 -0.01080 -0.00322 0.00111
Cl13 0.00621 -0.00199 0.00129
Cl14 0.01238 -0.00477 -0.00522
Cl15 -0.00324 -0.02986 0.00592
Cl16 0.02349 -0.00973 -0.00137
Cl17 0.00039 0.03321 -0.01878
Cl18 0.01636 -0.00153 -0.00497
Cl19 -0.01746 0.00628 0.00214
Cl20 0.02407 0.00210 0.00212
Cl21 -0.02039 0.00959 0.00543
Cl22 0.02398 -0.00528 -0.00507
Cl23 0.01125 0.00892 0.00761
Cl24 -0.00583 0.03281 -0.00726
As1 -0.04237 -0.00861 0.00199
As2 0.04452 0.00093 -0.02179
As3 0.08089 0.02818 0.02335
As4 0.03867 0.00015 -0.04859
As5 0.00388 -0.06538 0.03199
As6 -0.04236 0.01569 0.04147
Ba1 0.00387 0.00600 0.00791
Ba2 -0.00960 -0.00855 0.01206
Ba3 -0.00826 0.01287 -0.01625
Ba4 0.01790 -0.00102 0.01029
Ba5 -0.00117 0.00768 -0.00347
Ba6 0.00193 -0.00658 -0.00260
Ba7 -0.01056 -0.01384 0.02934
Ba8 0.00370 0.01477 -0.03355
Ba9 0.00685 -0.00329 0.00804
Ba10 0.00573 0.00746 -0.00374
Ba11 0.00462 0.01557 0.02160
Ba12 -0.00903 -0.01626 -0.02949

strain zz +1%
stress 0.2498 0.2268 0.7012 -0.0150 0.0019 -0.0089
ε∞ 3.939485 4.018726 3.351035 0.012250 -0.029691 0.010367
Be1 -0.00320 -0.00058 -0.01342
Be2 -0.00010 -0.00262 -0.00681
Mg1 -0.01133 0.01474 0.03912
Mg2 -0.01484 0.01979 -0.01728
Mg3 -0.01763 -0.03365 -0.02076
Mg4 -0.02578 0.02712 0.04866
Mg5 0.01889 -0.02625 -0.04129
Mg6 0.00844 -0.00643 -0.03086
Mg7 0.03278 0.02565 0.01409
Cl1 0.00689 -0.01416 0.05746
Cl2 0.00909 -0.00216 0.03250
Cl3 -0.00892 0.00172 -0.00653
Cl4 0.02527 -0.00366 0.00332
Cl5 -0.00942 -0.00604 0.00760
Cl6 -0.03116 -0.00221 0.00253
Cl7 -0.03138 -0.02872 -0.06240
Cl8 0.03878 0.02595 0.06229
Cl9 -0.01892 -0.00328 0.00378
Cl10 0.01323 -0.02935 -0.09845
Cl11 -0.02402 -0.00332 0.00328
Cl12 -0.02386 0.00611 -0.00431
Cl13 0.01822 0.00367 0.00047
Cl14 0.01905 -0.00500 0.00251
Cl15 0.01664 0.01280 -0.11554
Cl16 0.03870 -0.00604 0.01885
Cl17 -0.01465 0.02410 0.07289
Cl18 0.02296 0.00066 -0.00239
Cl19 -0.02269 0.00589 -0.00366
Cl20 0.01064 -0.00069 0.00233
Cl21 -0.03818 0.01000 -0.01325
Cl22 0.00942 -0.00141 -0.00151
Cl23 0.03072 0.00047 0.00462
Cl24 -0.01994 -0.01987 0.08978
As1 0.00233 0.00211 -0.02807
As2 0.02834 0.00172 0.04375
As3 -0.00574 0.00106 0.01832
As4 -0.01835 -0.00328 0.03794
As5 -0.00748 -0.00114 -0.07155
As6 0.01370 0.00689 -0.02077
Ba1 0.00195 -0.00009 0.00334
Ba2 -0.01767 0.00433 -0.01298
Ba3 -0.00605 -0.00705 0.04387
Ba4 0.00592 -0.01612 -0.02772
Ba5 0.00398 -0.00616 0.00237
Ba6 0.00155 0.00142 -0.00151
Ba7 -0.00019 0.01273 -0.00741
Ba8 0.00193 -0.00762 0.02336
Ba9 0.00302 0.00766 -0.00499
Ba10 -0.00238 -0.00037 0.00104
Ba11 -0.00905 0.00718 -0.03591
Ba12 0.00047 0.01348 0.00927

strain zz -1%
stress -0.2680 -0.2369 -0.7470 0.0215 -0.0022 0.0089
ε∞ 3.971064 4.046347 3.381023 0.005337 -0.028774 0.009962
Be1 0.00241 -0.00101 0.01432
Be2 -0.00062 0.00399 0.00598
Mg1 0.01199 -0.01768 -0.05131
Mg2 0.01743 -0.02406 0.02061
Mg3 0.01929 0.03559 0.02521
Mg4 0.02661 -0.03092 -0.05925
Mg5 -0.01759 0.03024 0.04991
Mg6 -0.01247 0.00699 0.03989
Mg7 -0.03694 -0.02629 -0.01760
Cl1 -0.00873 0.01574 -0.06235
Cl2 -0.01127 0.00212 -0.03374
Cl3 0.01086 -0.00151 0.00694
Cl4 -0.02802 0.00312 -0.00319
Cl5 0.01155 0.00741 -0.00778
Cl6 0.03369 0.00307 -0.00242
Cl7 0.03501 0.03052 0.06646
Cl8 -0.04156 -0.02726 -0.06638
Cl9 0.02097 0.00413 -0.00311
Cl10 -0.01430 0.03253 0.10837
Cl11 0.02650 0.00297 -0.00327
Cl12 0.02640 -0.00653 0.00363
Cl13 -0.02029 -0.00373 -0.00196
Cl14 -0.02085 0.00588 -0.00108
Cl15 -0.01827 -0.01168 0.12832
Cl16 -0.04217 0.00692 -0.01912
Cl17 0.01587 -0.02754 -0.08127
Cl18 -0.02530 -0.00117 0.00134
Cl19 0.02523 -0.00683 0.00267
Cl20 -0.01269 0.00157 -0.00276
Cl21 0.04122 -0.01250 0.01338
Cl22 -0.01122 0.00191 0.00174
Cl23 -0.03294 -0.00219 -0.00585
Cl24 0.02222 0.01966 -0.09830
As1 0.00154 -0.00180 0.03047
As2 -0.02833 0.00061 -0.03715
As3 0.00438 0.00212 -0.02202
As4 0.02312 0.00047 -0.03358
As5 0.00744 -0.00149 0.07018
As6 -0.01790 -0.00793 0.01520
Ba1 -0.00193 0.00192 -0.00237
Ba2 0.01795 -0.00490 0.01316
Ba3 0.00662 0.00586 -0.04547
Ba4 -0.00520 0.01806 0.02784
Ba5 -0.00440 0.00564 -0.00264
Ba6 -0.00201 -0.00069 0.00143
Ba7 0.00037 -0.01454 0.00295
Ba8 -0.00177 0.01018 -0.02023
Ba9 -0.00268 -0.00935 0.00560
Ba10 0.00248 0.00172 0.00020
Ba11 0.00836 -0.00919 0.03581
Ba12 -0.00005 -0.01015 -0.00748

strain yz +2%
stress -0.0087 0.0715 -0.0500 0.4451 -0.0293 0.0125
ε∞ 3.952018 4.023272 3.372821 0.015764 -0.029477 0.013512
Be1 -0.01902 0.02078 0.00763
Be2 0.01505 -0.02118 -0.00463
Mg1 0.00205 -0.08324 0.04841
Mg2 -0.00096 0.01430 0.02639
Mg3 -0.01922 0.05498 -0.06868
Mg4 0.00493 -0.02482 0.05881
Mg5 0.01096 -0.00580 -0.05974
Mg6 0.00351 0.09807 -0.01780
Mg7 0.01661 -0.05041 0.06208
Cl1 0.00408 0.01603 -0.02531
Cl2 -0.03533 0.01583 -0.01064
Cl3 0.04106 0.00172 0.00817
Cl4 -0.05009 -0.00126 -0.00742
Cl5 0.04291 0.00230 -0.01373
Cl6 0.04389 0.00260 -0.00653
Cl7 -0.00421 -0.00382 -0.07431
Cl8 0.00556 0.01063 0.06358
Cl9 0.04031 0.00098 -0.00521
Cl10 0.00748 -0.03074 -0.06513
Cl11 0.05225 0.00205 -0.00833
Cl12 0.03918 -0.00047 0.01119
Cl13 -0.03156 0.00052 0.00909
Cl14 -0.04298 0.00673 -0.00834
Cl15 0.01162 -0.00326 0.02026
Cl16 -0.05692 -0.00028 -0.01181
Cl17 -0.00569 0.03512 0.05540
Cl18 -0.04910 0.00352 0.00263
Cl19 0.04985 -0.00638 0.01411
Cl20 -0.04223 -0.00007 -0.00274
Cl21 0.06543 -0.01052 0.02031
Cl22 -0.04005 0.00643 -0.00009
Cl23 -0.04032 -0.01681 0.00184
Cl24 -0.00068 0.01509 -0.03272
As1 -0.03653 -0.02402 -0.00614
As2 -0.00019 0.07309 0.00356
As3 0.00962 -0.04877 -0.00529
As4 -0.06414 0.12890 -0.01783
As5 0.00288 -0.09766 0.01966
As6 0.06085 -0.11578 0.01293
Ba1 -0.00953 -0.00092 0.00084
Ba2 0.02111 -0.01881 0.00686
Ba3 0.01207 0.00753 -0.00240
Ba4 -0.01062 0.00801 -0.03591
Ba5 -0.00750 0.00208 -0.01055
Ba6 -0.00403 0.00045 0.00143
Ba7 0.01026 -0.02892 0.01479
Ba8 -0.01219 0.04102 -0.00798
Ba9 -0.01119 -0.00951 0.00973
Ba10 -0.00070 0.01807 -0.00412
Ba11 0.00233 -0.02473 0.00303
Ba12 0.01910 0.04134 0.03056

strain yz -2%
stress -0.0118 -0.0968 0.0233 -0.4433 0.0267 -0.0112
ε∞ 3.959150 4.041982 3.358451 0.002915 -0.028218 0.007714
Be1 0.01893 -0.02621 -0.00733
Be2 -0.01651 0.02823 0.00471
Mg1 0.00011 0.08119 -0.04122
Mg2 0.00038 -0.02237 -0.02587
Mg3 0.01802 -0.05448 0.06255
Mg4 -0.00469 0.02394 -0.05990
Mg5 -0.01019 0.00948 0.06120
Mg6 -0.00747 -0.09720 0.01072
Mg7 -0.01845 0.05005 -0.05650
Cl1 -0.00643 -0.01641 0.02351
Cl2 0.03531 -0.01434 0.01027
Cl3 -0.04171 -0.00124 -0.00777
Cl4 0.04934 0.00024 0.00745
Cl5 -0.04367 -0.00130 0.01304
Cl6 -0.04370 -0.00308 0.00769
Cl7 0.00356 0.00355 0.07469
Cl8 -0.00405 -0.00951 -0.06276
Cl9 -0.03956 -0.00187 0.00465
Cl10 -0.00696 0.02997 0.06636
Cl11 -0.05157 -0.00306 0.00778
Cl12 -0.03791 0.00144 -0.01000
Cl13 0.03095 0.00025 -0.00920
Cl14 0.04309 -0.00719 0.00839
Cl15 -0.01136 0.00120 -0.02169
Cl16 0.05659 -0.00191 0.01265
Cl17 0.00522 -0.03576 -0.05729
Cl18 0.04868 -0.00371 -0.00344
Cl19 -0.04938 0.00656 -0.01437
Cl20 0.04304 0.00109 0.00208
Cl21 -0.06481 0.01047 -0.02013
Cl22 0.04081 -0.00646 0.00009
Cl23 0.03962 0.01660 -0.00280
Cl24 -0.00067 -0.01297 0.03495
As1 0.04101 0.02949 0.01043
As2 -0.00358 -0.07235 -0.00263
As3 -0.00997 0.04534 0.00093
As4 0.06913 -0.13632 0.02251
As5 0.00258 0.09826 -0.01549
As6 -0.06538 0.11760 -0.01801
Ba1 0.00977 0.00356 0.00094
Ba2 -0.02159 0.01773 -0.00382
Ba3 -0.01195 -0.01082 -0.00127
Ba4 0.01041 -0.00291 0.03193
Ba5 0.00668 -0.00240 0.00862
Ba6 0.00380 -0.00083 -0.00170
Ba7 -0.01038 0.03335 -0.01517
Ba8 0.01329 -0.04353 0.00738
Ba9 0.01155 0.00793 -0.00760
Ba10 0.00144 -0.01597 0.00177
Ba11 -0.00262 0.02603 -0.00093
Ba12 -0.01876 -0.03935 -0.03045

strain xz +2%
stress -0.0837 0.0025 -0.0187 -0.0214 0.4967 -0.0145
ε∞ 3.955072 4.036336 3.363718 0.009316 -0.028037 0.009877
Be1 -0.07107 -0.01339 -0.01338
Be2 0.04081 0.01818 0.01172
Mg1 -0.07276 -0.01056 -0.01981
Mg2 0.10565 -0.00191 -0.03361
Mg3 0.05806 -0.01850 -0.04078
Mg4 -0.05150 0.00196 -0.05456
Mg5 0.05654 0.01173 0.03907
Mg6 0.03107 0.01080 0.02322
Mg7 -0.07845 0.01646 0.06888
Cl1 0.01598 -0.00124 0.01896
Cl2 0.01716 -0.02876 0.02300
Cl3 -0.00390 0.03942 -0.01524
Cl4 0.00819 -0.04872 0.05062
Cl5 0.01307 0.04493 -0.01704
Cl6 0.02692 0.04504 -0.06476
Cl7 -0.01057 -0.00216 -0.05738
Cl8 0.01608 0.00356 0.07503
Cl9 0.01132 0.03621 -0.03295
Cl10 -0.00608 0.01039 0.02971
Cl11 0.01553 0.05001 -0.05209
Cl12 -0.00796 0.03640 -0.04385
Cl13 -0.01549 -0.02538 0.03419
Cl14 0.01814 -0.04081 0.03304
Cl15 -0.01203 0.01079 0.03237
Cl16 0.02922 -0.04870 0.07505
Cl17 0.00774 -0.00996 -0.03729
Cl18 -0.00847 -0.04690 0.04656
Cl19 -0.01282 0.04892 -0.04927
Cl20 0.00325 -0.04216 0.01867
Cl21 -0.02519 0.05745 -0.07056
Cl22 0.00142 -0.04184 0.01510
Cl23 -0.02205 -0.04403 0.06443
Cl24 0.02182 0.00069 -0.04653
As1 -0.04906 -0.04189 0.01526
As2 0.01763 -0.00021 0.05587
As3 0.05181 0.00653 -0.02079
As4 0.16605 -0.06358 -0.04775
As5 -0.10253 0.00911 -0.01963
As6 -0.13717 0.06002 0.03635
Ba1 -0.00553 -0.00989 0.00885
Ba2 -0.00661 0.02022 -0.03037
Ba3 0.02073 0.00405 -0.01709
Ba4 -0.06991 -0.01726 0.02205
Ba5 0.00889 -0.00606 0.00646
Ba6 -0.00493 -0.00521 0.00454
Ba7 -0.04856 0.01091 0.00930
Ba8 0.05555 -0.01146 -0.00841
Ba9 -0.01517 -0.01149 0.00707
Ba10 -0.00579 0.00654 -0.01288
Ba11 -0.03892 0.00371 -0.00885
Ba12 0.06389 0.02805 -0.01062

strain xz -2%
stress 0.0498 -0.0205 -0.0269 0.0347 -0.4952 0.0147
ε∞ 3.956463 4.029234 3.368721 0.008072 -0.030428 0.010532
Be1 0.06328 0.01048 0.02190
Be2 -0.03531 -0.01573 -0.01800
Mg1 0.07048 0.00871 0.02259
Mg2 -0.09867 -0.00234 0.02686
Mg3 -0.05630 0.01894 0.03640
Mg4 0.05112 -0.00382 0.05678
Mg5 -0.05474 -0.00894 -0.04049
Mg6 -0.02974 -0.01054 -0.02136
Mg7 0.07096 -0.01478 -0.06429
Cl1 -0.01644 0.00089 -0.02154
Cl2 -0.02010 0.03056 -0.02590
Cl3 0.00622 -0.03911 0.01632
Cl4 -0.01313 0.04810 -0.05128
Cl5 -0.01057 -0.04320 0.01531
Cl6 -0.01980 -0.04538 0.06093
Cl7 0.01406 0.00395 0.05913
Cl8 -0.01873 -0.00517 -0.07484
Cl9 -0.00724 -0.03712 0.03214
Cl10 0.00620 -0.01061 -0.03167
Cl11 -0.01035 -0.05017 0.05073
Cl12 0.01280 -0.03563 0.04488
Cl13 0.01114 0.02629 -0.03315
Cl14 -0.02175 0.04053 -0.03453
Cl15 0.01093 -0.01213 -0.03475
Cl16 -0.03643 0.04783 -0.07911
Cl17 -0.00767 0.00900 0.03847
Cl18 0.00403 0.04646 -0.04705
Cl19 0.01761 -0.04953 0.04995
Cl20 -0.00575 0.04351 -0.01965
Cl21 0.03210 -0.05763 0.07304
Cl22 -0.00364 0.04195 -0.01461
Cl23 0.01547 0.04303 -0.06179
Cl24 -0.02233 0.00010 0.04722
As1 0.04986 0.04575 -0.01015
As2 -0.01935 0.00339 -0.05032
As3 -0.04745 -0.00614 0.01227
As4 -0.15342 0.06150 0.04836
As5 0.09874 -0.01341 0.02464
As6 0.12765 -0.06150 -0.04024
Ba1 0.00439 0.01223 -0.00723
Ba2 0.00732 -0.02182 0.03175
Ba3 -0.01886 -0.00503 0.01048
Ba4 0.06963 0.01694 -0.01289
Ba5 -0.01024 0.00619 -0.00831
Ba6 0.00515 0.00488 -0.00457
Ba7 0.04778 -0.01173 -0.00146
Ba8 -0.05470 0.01326 0.00065
Ba9 0.01511 0.00894 -0.00465
Ba10 0.00735 -0.00489 0.01417
Ba11 0.03806 -0.00521 0.01500
Ba12 -0.06472 -0.02183 0.00381

strain xy +2%
stress -0.0141 -0.0015 -0.0271 0.0064 -0.0146 0.5098
ε∞ 3.952575 4.028699 3.365846 0.008608 -0.028812 0.017547
Be1 -0.00787 -0.04465 -0.01659
Be2 0.03188 0.07434 0.01365
Mg1 0.02933 -0.01326 -0.01460
Mg2 -0.04694 0.05549 -0.00309
Mg3 0.02461 0.04534 -0.02082
Mg4 -0.03509 -0.03615 0.00231
Mg5 0.02760 0.06192 0.01556
Mg6 0.00107 0.04816 0.00930
Mg7 -0.05255 -0.02416 0.02543
Cl1 -0.00430 0.00968 -0.00548
Cl2 -0.01117 -0.03443 -0.03313
Cl3 0.00564 0.04405 0.04092
Cl4 -0.00112 -0.03199 -0.05120
Cl5 -0.01000 0.04760 0.04316
Cl6 0.01053 0.02386 0.04062
Cl7 -0.02236 -0.00712 -0.01198
Cl8 0.01145 0.02768 0.01079
Cl9 -0.00320 0.02141 0.03890
Cl10 0.00380 0.00208 0.00528
Cl11 -0.00463 0.02706 0.05367
Cl12 0.00582 0.01905 0.03559
Cl13 0.00680 -0.00735 -0.02480
Cl14 0.00302 -0.02194 -0.03774
Cl15 -0.00584 0.00214 0.01312
Cl16 0.00658 -0.03601 -0.05117
Cl17 0.00215 0.00281 -0.00408
Cl18 0.00581 -0.03191 -0.05109
Cl19 -0.00093 0.03272 0.05223
Cl20 -0.00816 -0.04498 -0.04142
Cl21 -0.00882 0.03230 0.06247
Cl22 0.01351 -0.04490 -0.04005
Cl23 -0.01021 -0.01764 -0.04129
Cl24 0.00733 0.00338 0.00085
As1 0.00884 0.08506 -0.03956
As2 0.03100 -0.07611 -0.00024
As3 -0.03584 -0.17197 0.01037
As4 -0.04286 -0.10590 -0.05681
As5 0.03665 -0.02540 0.01111
As6 0.03962 0.11587 0.05012
Ba1 -0.00600 -0.01001 -0.01025
Ba2 -0.00919 0.01610 0.02708
Ba3 -0.00105 0.01326 0.00917
Ba4 -0.00063 -0.02240 -0.00648
Ba5 -0.00866 0.00140 -0.01201
Ba6 0.00646 -0.00316 -0.00559
Ba7 -0.02452 0.02061 0.01167
Ba8 0.02422 -0.01620 -0.01243
Ba9 0.00614 -0.01196 -0.01428
Ba10 0.01391 -0.00670 0.00410
Ba11 -0.02063 0.00212 0.00625
Ba12 0.01878 0.01085 0.01241

strain xy -2%
stress -0.0163 -0.0458 0.0086 -0.0172 0.0143 -0.5130
ε∞ 3.956847 4.036270 3.366118 0.010097 -0.028942 0.003616
Be1 0.01362 0.04385 0.01470
Be2 -0.03982 -0.07825 -0.01248
Mg1 -0.02870 0.00822 0.01761
Mg2 0.04002 -0.05192 -0.00162
Mg3 -0.02835 -0.05187 0.01621
Mg4 0.03575 0.04257 0.00120
Mg5 -0.03042 -0.06802 -0.01843
Mg6 -0.00438 -0.04620 -0.01347
Mg7 0.05296 0.03184 -0.02112
Cl1 0.00173 -0.01047 0.00440
Cl2 0.01382 0.03384 0.03389
Cl3 -0.01063 -0.04502 -0.04097
Cl4 0.00444 0.03135 0.05069
Cl5 0.00493 -0.04618 -0.04410
Cl6 -0.01426 -0.02436 -0.04181
Cl7 0.01822 0.00689 0.01204
Cl8 -0.00872 -0.02497 -0.00936
Cl9 0.00019 -0.01990 -0.03859
Cl10 -0.00369 -0.00504 -0.00713
Cl11 0.00147 -0.02766 -0.05470
Cl12 -0.00846 -0.02070 -0.03609
Cl13 -0.00482 0.00715 0.02581
Cl14 0.00037 0.02208 0.03680
Cl15 0.00596 0.00023 -0.01500
Cl16 -0.00295 0.03685 0.05134
Cl17 -0.00210 -0.00110 0.00530
Cl18 -0.00214 0.03064 0.05023
Cl19 -0.00263 -0.03275 -0.05167
Cl20 0.01350 0.04755 0.04134
Cl21 0.00573 -0.03337 -0.06095
Cl22 -0.00837 0.04306 0.03919
Cl23 0.01358 0.01668 0.04194
Cl24 -0.00838 -0.00617 0.00224
As1 -0.01102 -0.08379 0.04339
As2 -0.02167 0.07828 0.00550
As3 0.04647 0.17931 -0.01585
As4 0.05003 0.10705 0.05639
As5 -0.03502 0.01786 -0.00902
As6 -0.04732 -0.12021 -0.05065
Ba1 0.00650 0.01236 0.01249
Ba2 0.00768 -0.01616 -0.02490
Ba3 -0.00022 -0.01418 -0.01287
Ba4 0.00024 0.03008 0.01075
Ba5 0.00813 -0.00063 0.01076
Ba6 -0.00619 0.00352 0.00504
Ba7 0.02547 -0.01430 -0.00483
Ba8 -0.02298 0.01032 0.00511
Ba9 -0.00503 0.01020 0.01631
Ba10 -0.01450 0.00794 -0.00512
Ba11 0.01906 -0.00099 -0.00117
Ba12 -0.01709 -0.01553 -0.01880
```

For the strain xx, ε∞ xx has the slope (3.955532 − 3.955901)/0.02 = -0.0185. The slope of the inverse is −ε∞⁻¹ (slope) ε∞⁻¹. Here and for the indices, ε∞ is the unstrained one of the permittivity's run, from a mesh of 3×2×1, whose xx, yy, zz, yz, xz and xy are 3.9922, 4.0653, 3.3804, 0.0100, -0.0254, 0.0106. With the light's pairs xx, yy, zz, yz, xz and xy as rows and the strains as columns, and averaged over the symmetry, p with the atoms held is:

```
 0.001   0.091   0.099   0.011   0.002   0.007
 0.084  -0.009   0.084   0.028  -0.011   0.012
 0.170   0.140   0.131  -0.031   0.011   0.001
 0.001   0.022  -0.026  -0.023  -0.002   0.003
-0.003   0.000   0.005   0.002  -0.004   0.000
-0.004   0.004  -0.002  -0.009   0.001  -0.021
```

The strain's forces shift the atoms by the inverse of the force constants times those forces, and the Raman tensors turn the shifts into a further change of ε∞, 4π/V times their product. That adds:

```
 0.091   0.025   0.082   0.004  -0.022   0.012
 0.053   0.038   0.054  -0.018   0.003   0.009
 0.050   0.047   0.042   0.003   0.002  -0.010
-0.005  -0.010   0.005  -0.006   0.001  -0.003
-0.010   0.007  -0.008  -0.001  -0.016   0.005
-0.009   0.013  -0.008  -0.009   0.007  -0.006
```

So the whole tensor is:

```
 0.092   0.115   0.181   0.015  -0.020   0.019
 0.137   0.029   0.138   0.010  -0.008   0.020
 0.220   0.187   0.173  -0.029   0.013  -0.010
-0.004   0.012  -0.021  -0.029  -0.002  -0.001
-0.013   0.007  -0.003   0.001  -0.020   0.005
-0.013   0.017  -0.009  -0.018   0.008  -0.028
```

The strain xx was repeated from a mesh of 4×3×2, which returned these values of ε∞ for its two senses:

```
3.985480 4.048355 3.360850 0.009466 -0.025237 0.011461
3.986928 4.074933 3.400102 0.009774 -0.026180 0.009856
```

Its largest entry is p₃₁ = 0.220. The tests of the frequencies move the ions' part by up to 0.0003, and the Raman tensors' error by up to 0.0033. That repeat moves its column by up to 0.0039. In quadrature, and rounded up, that is ±0.006. The cutoff and the size of the strains weren't tested.

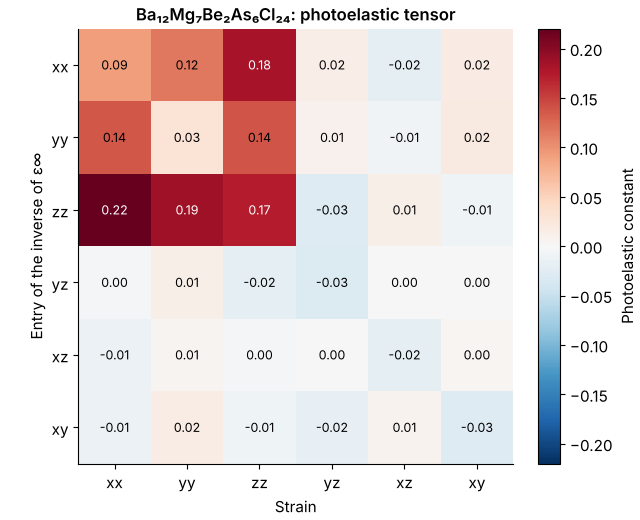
The photoelastic constants of polymorph F1 of Ba12Mg7Be2As6Cl24, with the atoms free: the change of each entry of the inverse of ε∞ for each strain.

The same stresses and forces give the elastic constants in GPa, with the atoms free:

```
50.8  19.5  17.8   0.0  -0.9  -0.1
19.5  64.9  20.2   4.3   0.2   0.7
17.8  20.2  46.2  -0.3  -0.4  -1.7
 0.0   4.3  -0.3  11.9  -0.4  -0.3
-0.9   0.2  -0.4  -0.4  12.3  -0.2
-0.1   0.7  -1.7  -0.3  -0.2  15.1
```

Their inverse gives the strains for a pressure of 1 GPa as -1.1937, -0.7689, -1.3711, 0.2331, -0.1093, -0.1268%. Through p, ε∞ then changes by 0.07073, 0.06188 and 0.07438 along x, y and z, and over 2n that is 0.01770, 0.01535 and 0.02023 in the index for each GPa.

Sound bends light in proportion to n⁶p²/ρv³. The density ρ is 3593 kg/m³, and the speed v of a compression along each axis, taken as √(C/ρ) with that axis's own constant, is 3761, 4249 and 3587 m/s. With the light's polarisation as rows and the sound's direction as columns, the figures in 10⁻¹⁵ s³/kg are:

```
 2.83   3.07  12.58
 6.62   0.21   7.69
 9.80   4.88   7.00
```

That leaves out the coupling to shear waves along an axis of low symmetry.

The error bars are numerical, and rounded up. They leave out the functional's own error, which is usually the larger, and all effects of temperature.

These are this log's own runs. The modes and the unstrained crystal's tensors are from those of the earlier logs, whose wall times name their builds.

```
Our DFT code, r²SCAN+rVV10, the stress and forces of a strained cell: 51 atoms (P1 at rest), 4×3×2 k-points, 500 eV, 29 s (median of 12 runs) on one NVIDIA H100 GPU
Our DFT code, r²SCAN, ε∞ of a strained cell: 51 atoms (P1 at rest), 3×2×1 k-points, 500 eV, 79 s (median of 12 runs) on one NVIDIA H100 GPU; the unmoved cell's ε∞ took 10 s, but in a newer build
Our DFT code, r²SCAN, ε∞ of a strained cell, from a finer mesh: 51 atoms (P1 at rest), 4×3×2 k-points, 500 eV, 4.5 min (median of 2 runs) on one NVIDIA H100 GPU
```
